# Infrared spectrum and reflectivity: TiXeO3, polymorph S7

The nominal charges in TiXeO3 are Ti +4, Xe +2 and O -2.

## The lines

A vibration absorbs infrared light if it moves charge. Its dipole p is the sum over the atoms of the Born charge times the mass-weighted eigenvector over the root of the mass. The modes are from r²SCAN+rVV10 and the Born charges from HSE06, both in our DFT code. A line's strength, averaged over directions, is 974.88 |p|² in km/mol of cells, with p in e/√amu. For the strongest, at 497 cm⁻¹ (A), that is 974.88 × 24.74361 = 24122.1 km/mol, or 2010.2 for each of the cell's 12 formula units.

The log of the vibrations tells of the spins.

| cm⁻¹ | µm | Symmetry | Strength (km/mol per formula unit) | Share of all (%) | Share along x, y, z (%) | Kinetic energy and motion |
| --- | --- | --- | --- | --- | --- | --- |
| 9.8 | 1023.7 | A | 0 | 0.0 | 1 45 54 | Xe 97% |
| 13.3 | 752.6 | A | 0.0003 | 0.0 | 97 2 1 | Xe 70%, O 19% |
| 15.1 | 660.7 | A | 0.0001 | 0.0 | 25 68 7 | Xe 93% |
| 16.3 | 613.7 | A | 0 | 0.0 | 22 72 6 | Xe 81%, O 19% |
| 17.2 | 582.2 | A | 0.0001 | 0.0 | 62 32 6 | Xe 89% |
| 19.7 | 508.1 | A | 0.0001 | 0.0 | 60 36 4 | Xe 65%, O 34% |
| 20.2 | 495.3 | A | 0.0001 | 0.0 | 65 35 0 | Xe 72%, O 27% |
| 21.6 | 462.6 | A | 0.0001 | 0.0 | 67 23 11 | Xe 86% |
| 22.4 | 446.6 | A | 0.0001 | 0.0 | 96 1 3 | Xe 73%, O 25% |
| 22.7 | 440.3 | A | 0.0004 | 0.0 | 77 15 8 | Xe 82% |
| 23.4 | 426.5 | A | 0.0001 | 0.0 | 74 7 20 | Xe 80%, O 19% |
| 24.7 | 404.9 | A | 0.0003 | 0.0 | 17 60 23 | Xe 81%, O 16% |
| 25.4 | 393.1 | A | 0.0001 | 0.0 | 9 82 9 | Xe 72%, O 19% |
| 25.8 | 387.8 | A | 0.0004 | 0.0 | 73 26 1 | Xe 86% |
| 26.9 | 371.7 | A | 0.0024 | 0.0 | 97 1 1 | Xe 73% |
| 28.3 | 352.8 | A | 0.0007 | 0.0 | 15 54 32 | Xe 85% |
| 28.8 | 346.7 | A | 0.0012 | 0.0 | 4 28 68 | Xe 76%, O 21% |
| 29.7 | 336.8 | A | 0.0003 | 0.0 | 25 18 56 | Xe 84% |
| 30.3 | 329.7 | A | 0.0008 | 0.0 | 2 88 10 | Xe 82%, O 15% |
| 31.0 | 322.3 | A | 0.0011 | 0.0 | 8 81 11 | Xe 84% |
| 31.4 | 318.1 | A | 0.0009 | 0.0 | 0 64 36 | Xe 91% |
| 31.5 | 317.3 | A | 0.0001 | 0.0 | 4 44 52 | Xe 75%, O 25% |
| 32.5 | 307.2 | A | 0.0004 | 0.0 | 19 79 1 | Xe 84%, O 15% |
| 33.1 | 302.0 | A | 0.0006 | 0.0 | 3 66 32 | Xe 94% |
| 33.9 | 294.8 | A | 0.0005 | 0.0 | 1 93 6 | Xe 69%, O 31% |
| 34.3 | 292.0 | A | 0.0002 | 0.0 | 3 72 25 | Xe 87% |
| 35.1 | 285.3 | A | 0.0001 | 0.0 | 11 65 24 | Xe 91% |
| 36.1 | 277.1 | A | 0.0001 | 0.0 | 13 10 77 | Xe 93% |
| 36.4 | 274.4 | A | 0.0016 | 0.0 | 1 91 8 | Xe 89% |
| 37.1 | 269.7 | A | 0.0005 | 0.0 | 0 65 34 | Xe 84%, O 16% |
| 37.2 | 268.6 | A | 0.0003 | 0.0 | 61 1 38 | Xe 87% |
| 38.1 | 262.6 | A | 0.0002 | 0.0 | 15 2 83 | Xe 84%, O 16% |
| 39.7 | 251.9 | A | 0.0009 | 0.0 | 11 81 8 | Xe 70%, O 29% |
| 39.9 | 250.9 | A | 0.0002 | 0.0 | 1 88 11 | Xe 68%, O 32% |
| 41.4 | 241.7 | A | 0 | 0.0 | 0 79 21 | Xe 69%, O 31% |
| 42.8 | 233.4 | A | 0.0010 | 0.0 | 11 87 2 | Xe 73%, O 27% |
| 44.0 | 227.0 | A | 0.0009 | 0.0 | 8 92 0 | O 57%, Xe 43% |
| 45.1 | 221.8 | A | 0.0010 | 0.0 | 0 7 93 | Xe 56%, O 29% |
| 45.7 | 219.0 | A | 0 | 0.0 | 0 76 24 | O 67%, Xe 33% |
| 46.1 | 216.8 | A | 0.0006 | 0.0 | 30 47 23 | Xe 69%, O 31% |
| 46.7 | 213.9 | A | 0.0004 | 0.0 | 31 66 3 | Xe 69%, O 31% |
| 48.6 | 205.7 | A | 0.0022 | 0.0 | 0 100 0 | O 63%, Xe 37% |
| 49.4 | 202.4 | A | 0.0010 | 0.0 | 68 32 0 | O 68%, Xe 31% |
| 52.2 | 191.4 | A | 0.0033 | 0.0 | 13 2 84 | O 72%, Xe 26%; shifts O₂ groups |
| 53.8 | 185.7 | A | 0.0005 | 0.0 | 56 37 7 | O 88% |
| 54.9 | 182.1 | A | 0.0017 | 0.0 | 38 24 38 | O 89% |
| 56.0 | 178.4 | A | 0.0012 | 0.0 | 2 24 74 | O 88% |
| 56.6 | 176.6 | A | 0.0035 | 0.0 | 1 90 9 | O 85%, Xe 15%; shifts O₂ groups |
| 58.9 | 169.8 | A | 0.0034 | 0.0 | 34 48 17 | O 88% |
| 62.8 | 159.1 | A | 0.0002 | 0.0 | 7 25 69 | O 95%; turns O₂ groups |
| 65.1 | 153.5 | A | 0.0017 | 0.0 | 30 46 24 | O 94%; turns O₂ groups |
| 68.4 | 146.2 | A | 0.0022 | 0.0 | 5 2 93 | O 91%; turns O₂ groups |
| 70.5 | 141.8 | A | 0.0007 | 0.0 | 12 3 84 | O 99%; turns O₂ groups |
| 72.0 | 138.9 | A | 0.0001 | 0.0 | 80 14 6 | O 96%; shifts O₂ groups |
| 77.1 | 129.7 | A | 0.0006 | 0.0 | 29 45 26 | O 96% |
| 78.9 | 126.7 | A | 0.0010 | 0.0 | 87 4 9 | O 96%; shifts O₂ groups |
| 81.9 | 122.0 | A | 0.0015 | 0.0 | 30 0 70 | O 98% |
| 88.8 | 112.6 | A | 0.0009 | 0.0 | 94 5 2 | O 99% |
| 90.8 | 110.1 | A | 0.0004 | 0.0 | 21 59 20 | O 98%; turns O₂ groups |
| 92.6 | 108.0 | A | 0.0004 | 0.0 | 1 54 45 | O 98%; shifts O₂ groups |
| 93.8 | 106.6 | A | 0.0009 | 0.0 | 1 11 89 | O 99%; shifts O₂ groups |
| 94.9 | 105.4 | A | 0 | 0.0 | 4 95 1 | Ti 83%, O 17% |
| 97.6 | 102.5 | A | 0.0004 | 0.0 | 27 0 73 | O 99% |
| 102.6 | 97.5 | A | 0.0026 | 0.0 | 11 74 15 | O 99%; turns O₂ groups |
| 110.9 | 90.2 | A | 0.0035 | 0.0 | 0 0 100 | O 100% |
| 116.1 | 86.1 | A | 0.0001 | 0.0 | 0 100 0 | Ti 83%, O 17% |
| 116.1 | 86.1 | A | 0.0005 | 0.0 | 0 99 0 | Ti 83%, O 17% |
| 127.7 | 78.3 | A | 0.0034 | 0.0 | 9 1 90 | O 100%; turns O₂ groups |
| 141.3 | 70.8 | A | 0 | 0.0 | 6 7 88 | O 63%, Ti 37% |
| 141.3 | 70.8 | A | 0.0002 | 0.0 | 46 16 38 | O 64%, Ti 36% |
| 144.4 | 69.2 | A | 0.0004 | 0.0 | 0 100 0 | Ti 63%, O 37% |
| 144.7 | 69.1 | A | 0.0002 | 0.0 | 4 17 79 | Ti 63%, O 37% |
| 146.1 | 68.5 | A | 0.0004 | 0.0 | 98 2 0 | Ti 84%, O 16% |
| 146.1 | 68.4 | A | 0.0007 | 0.0 | 100 0 0 | Ti 84%, O 16% |
| 176.1 | 56.8 | A | 0.0003 | 0.0 | 10 83 7 | Ti 69%, O 31% |
| 176.2 | 56.8 | A | 0.0003 | 0.0 | 98 1 2 | Ti 69%, O 31% |
| 179.3 | 55.8 | A | 0 | 0.0 | 3 96 1 | O 51%, Ti 49% |
| 181.0 | 55.2 | A | 0.0417 | 0.0 | 31 68 1 | O 79%, Ti 21% |
| 181.2 | 55.2 | A | 0.0014 | 0.0 | 1 0 99 | O 79%, Ti 21% |
| 181.3 | 55.2 | A | 0.0012 | 0.0 | 15 84 2 | O 76%, Ti 24% |
| 181.3 | 55.1 | A | 0.0091 | 0.0 | 1 8 91 | O 79%, Ti 21% |
| 222.1 | 45.0 | A | 167 | 3.4 | 0 100 0 | Ti 59%, O 41% |
| 222.6 | 44.9 | A | 6.00 | 0.1 | 0 100 0 | Ti 65%, O 35% |
| 222.7 | 44.9 | A | 0.0109 | 0.0 | 44 55 1 | Ti 65%, O 35% |
| 222.9 | 44.9 | A | 1.24 | 0.0 | 0 100 0 | Ti 65%, O 35% |
| 224.3 | 44.6 | A | 875 | 17.8 | 0 100 0 | O 67%, Ti 33% |
| 229.0 | 43.7 | A | 0.116 | 0.0 | 0 100 0 | O 93% |
| 229.1 | 43.6 | A | 0.325 | 0.0 | 0 100 0 | O 93% |
| 234.5 | 42.6 | A | 0.0073 | 0.0 | 49 49 2 | O 62%, Ti 38% |
| 234.6 | 42.6 | A | 0.0033 | 0.0 | 9 88 3 | O 62%, Ti 38% |
| 235.5 | 42.5 | A | 0.0041 | 0.0 | 71 29 0 | O 70%, Ti 30% |
| 235.7 | 42.4 | A | 0.0110 | 0.0 | 78 22 0 | O 70%, Ti 30% |
| 247.3 | 40.4 | A | 183 | 3.7 | 100 0 0 | O 78%, Ti 22% |
| 248.5 | 40.2 | A | 0.0695 | 0.0 | 100 0 0 | Ti 69%, O 31% |
| 248.5 | 40.2 | A | 0.0048 | 0.0 | 93 4 4 | Ti 69%, O 31% |
| 251.7 | 39.7 | A | 0.0554 | 0.0 | 25 72 3 | Ti 62%, O 38% |
| 251.8 | 39.7 | A | 0.109 | 0.0 | 8 90 3 | Ti 62%, O 38% |
| 251.9 | 39.7 | A | 0.0672 | 0.0 | 76 24 0 | Ti 62%, O 38% |
| 252.2 | 39.7 | A | 10.6 | 0.2 | 69 31 0 | Ti 61%, O 39% |
| 256.9 | 38.9 | A | 0.0009 | 0.0 | 62 38 0 | O 54%, Ti 46% |
| 280.4 | 35.7 | A | 0 | 0.0 | 1 23 76 | Ti 69%, O 31% |
| 280.6 | 35.6 | A | 0.0004 | 0.0 | 8 18 74 | Ti 64%, O 36% |
| 280.7 | 35.6 | A | 0.0004 | 0.0 | 0 85 15 | Ti 64%, O 36% |
| 286.5 | 34.9 | A | 0.0073 | 0.0 | 0 100 0 | Ti 60%, O 40% |
| 286.6 | 34.9 | A | 0.0004 | 0.0 | 3 18 79 | Ti 60%, O 40% |
| 314.3 | 31.8 | A | 0.0048 | 0.0 | 0 100 0 | O 99% |
| 314.4 | 31.8 | A | 0.0006 | 0.0 | 4 96 0 | O 99% |
| 348.7 | 28.7 | A | 0.0329 | 0.0 | 3 97 1 | O 93% |
| 348.7 | 28.7 | A | 0.0260 | 0.0 | 2 97 1 | O 93% |
| 349.6 | 28.6 | A | 0.0151 | 0.0 | 0 64 36 | O 89% |
| 349.6 | 28.6 | A | 0.0168 | 0.0 | 0 54 46 | O 89% |
| 350.1 | 28.6 | A | 0.0213 | 0.0 | 2 98 0 | O 90% |
| 350.2 | 28.6 | A | 0.147 | 0.0 | 1 99 1 | O 90% |
| 355.5 | 28.1 | A | 0.0001 | 0.0 | 47 52 1 | O 80%, Ti 20% |
| 355.6 | 28.1 | A | 0.0007 | 0.0 | 13 1 86 | O 81%, Ti 19% |
| 387.3 | 25.8 | A | 0 | 0.0 | 66 0 34 | O 100% |
| 390.5 | 25.6 | A | 0.0031 | 0.0 | 100 0 0 | O 59%, Ti 41%; stretches Ti–O |
| 390.5 | 25.6 | A | 0.0064 | 0.0 | 100 0 0 | O 59%, Ti 41%; stretches Ti–O |
| 414.4 | 24.1 | A | 0.424 | 0.0 | 81 19 0 | Ti 55%, O 45% |
| 414.5 | 24.1 | A | 0.0943 | 0.0 | 94 4 1 | Ti 55%, O 45% |
| 414.5 | 24.1 | A | 0.0237 | 0.0 | 67 18 15 | Ti 54%, O 46% |
| 414.5 | 24.1 | A | 0.0098 | 0.0 | 28 13 59 | Ti 54%, O 46% |
| 439.3 | 22.8 | A | 1469 | 29.9 | 100 0 0 | O 81%, Ti 19%; stretches Ti–O |
| 443.2 | 22.6 | A | 0.973 | 0.0 | 83 17 0 | O 66%, Ti 34% |
| 443.3 | 22.6 | A | 1.11 | 0.0 | 90 10 0 | O 66%, Ti 34% |
| 443.3 | 22.6 | A | 0.142 | 0.0 | 93 7 0 | O 67%, Ti 33% |
| 443.5 | 22.5 | A | 0.0249 | 0.0 | 51 31 18 | O 66%, Ti 34% |
| 447.2 | 22.4 | A | 0 | 0.0 | 3 18 79 | O 97% |
| 460.8 | 21.7 | A | 0.0020 | 0.0 | 86 6 8 | O 50%, Ti 50% |
| 460.8 | 21.7 | A | 0.0053 | 0.0 | 84 1 15 | O 50%, Ti 50% |
| 478.3 | 20.9 | A | 0.0896 | 0.0 | 0 100 0 | O 88% |
| 478.3 | 20.9 | A | 0.0133 | 0.0 | 0 97 3 | O 88% |
| 487.8 | 20.5 | A | 0.0057 | 0.0 | 0 100 0 | O 91% |
| 487.8 | 20.5 | A | 0.0004 | 0.0 | 47 52 1 | O 91% |
| 497.5 | 20.1 | A | 2010 | 40.9 | 0 100 0 | O 87%; stretches Ti–O |
| 506.4 | 19.7 | A | 0.0013 | 0.0 | 0 100 0 | O 84%, Ti 16%; stretches Ti–O |
| 506.4 | 19.7 | A | 0.0033 | 0.0 | 1 99 0 | O 84%, Ti 16%; stretches Ti–O |
| 507.2 | 19.7 | A | 0.0028 | 0.0 | 0 100 0 | O 83%, Ti 17%; stretches Ti–O |
| 508.2 | 19.7 | A | 0.0006 | 0.0 | 84 16 0 | O 90%; stretches Ti–O |
| 508.3 | 19.7 | A | 0.0060 | 0.0 | 74 26 0 | O 90%; stretches Ti–O |
| 580.4 | 17.2 | A | 18.5 | 0.4 | 0 0 100 | O 95% |
| 583.3 | 17.1 | A | 0.0772 | 0.0 | 0 0 100 | O 91%; stretches Ti–O |
| 583.4 | 17.1 | A | 0.144 | 0.0 | 0 0 100 | O 91%; stretches Ti–O |
| 583.5 | 17.1 | A | 0.0257 | 0.0 | 20 23 56 | O 91%; stretches Ti–O |
| 583.6 | 17.1 | A | 0.0290 | 0.0 | 52 26 22 | O 91%; stretches Ti–O |
| 627.7 | 15.9 | A | 0.0001 | 0.0 | 97 3 0 | O 97%; stretches Ti–O |
| 627.8 | 15.9 | A | 0 | 0.0 | 93 7 0 | O 97%; stretches Ti–O |
| 667.0 | 15.0 | A | 0.0016 | 0.0 | 7 92 1 | O 68%, Ti 32%; stretches Ti–O |
| 667.1 | 15.0 | A | 0.0005 | 0.0 | 49 49 2 | O 68%, Ti 32%; stretches Ti–O |
| 667.3 | 15.0 | A | 0.0010 | 0.0 | 0 5 95 | O 68%, Ti 32%; stretches Ti–O |
| 667.4 | 15.0 | A | 0.0022 | 0.0 | 0 1 98 | O 68%, Ti 32%; stretches Ti–O |
| 668.4 | 15.0 | A | 0.0107 | 0.0 | 3 97 0 | O 72%, Ti 28%; stretches Ti–O |
| 668.5 | 15.0 | A | 0.0033 | 0.0 | 0 41 58 | O 72%, Ti 28%; stretches Ti–O |
| 672.5 | 14.9 | A | 0.0050 | 0.0 | 0 92 8 | O 73%, Ti 27%; stretches Ti–O |
| 672.7 | 14.9 | A | 0.0035 | 0.0 | 0 90 9 | O 73%, Ti 27%; stretches Ti–O |
| 674.6 | 14.8 | A | 0.0002 | 0.0 | 51 49 0 | O 71%, Ti 29%; stretches Ti–O |
| 674.6 | 14.8 | A | 0 | 0.0 | 66 30 4 | O 71%, Ti 29%; stretches Ti–O |
| 675.7 | 14.8 | A | 0 | 0.0 | 67 22 11 | O 98%; stretches Ti–O |
| 712.8 | 14.0 | A | 171 | 3.5 | 0 0 100 | O 65%, Ti 35%; stretches Ti–O |
| 718.0 | 13.9 | A | 0.0001 | 0.0 | 0 0 100 | O 71%, Ti 29%; stretches Ti–O |
| 736.7 | 13.6 | A | 0.0009 | 0.0 | 5 75 21 | O 83%, Ti 17%; stretches Ti–O |
| 736.8 | 13.6 | A | 0.0039 | 0.0 | 1 52 47 | O 83%, Ti 17%; stretches Ti–O |
| 761.2 | 13.1 | A | 0 | 0.0 | 99 1 0 | O 95%; stretches Ti–O |
| 761.2 | 13.1 | A | 0.0001 | 0.0 | 97 2 1 | O 95%; stretches Ti–O |
| 800.5 | 12.5 | A | 0.0003 | 0.0 | 11 3 87 | O 90%; stretches Ti–O |
| 800.5 | 12.5 | A | 0.0003 | 0.0 | 1 6 93 | O 90%; stretches Ti–O |
| 800.9 | 12.5 | A | 0.0033 | 0.0 | 79 21 0 | O 90%; stretches Ti–O |
| 800.9 | 12.5 | A | 0.0039 | 0.0 | 70 30 0 | O 90%; stretches Ti–O |
| 830.6 | 12.0 | A | 0.0078 | 0.0 | 0 91 9 | O 74%, Ti 26%; stretches Ti–O |
| 830.7 | 12.0 | A | 0.0021 | 0.0 | 24 19 58 | O 74%, Ti 26%; stretches Ti–O |
| 1604.5 | 6.2 | A | 0.0019 | 0.0 | 55 44 1 | O 100%; stretches O–O |
| 1605.1 | 6.2 | A | 0.0036 | 0.0 | 29 7 63 | O 100%; stretches O–O |
| 1605.2 | 6.2 | A | 0.0055 | 0.0 | 16 1 83 | O 100%; stretches O–O |
| 1605.7 | 6.2 | A | 0.0034 | 0.0 | 96 4 0 | O 100%; stretches O–O |
| 1606.3 | 6.2 | A | 0.0101 | 0.0 | 10 86 4 | O 100%; stretches O–O |
| 1608.3 | 6.2 | A | 0.0071 | 0.0 | 0 87 13 | O 100%; stretches O–O |

The mode at 3 cm⁻¹ (A) can't be told from zero, as the noise in the force constants is worth up to 5 cm⁻¹ there.

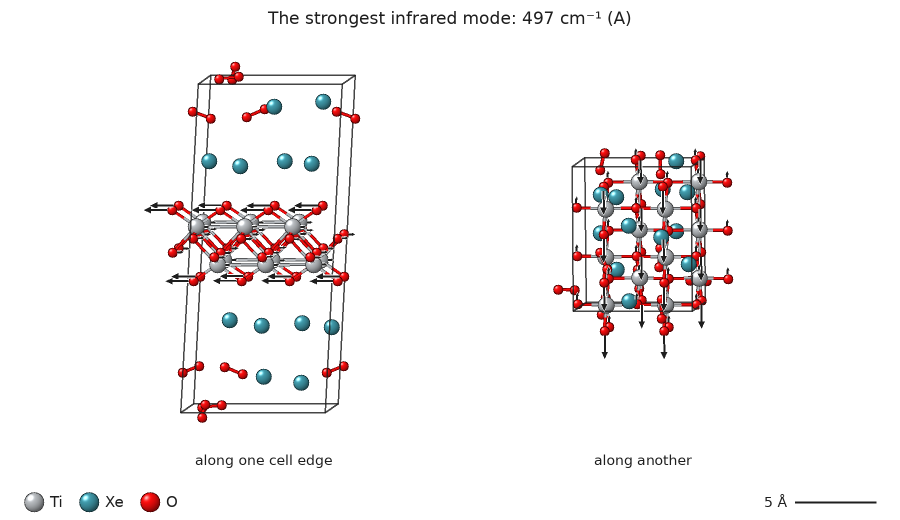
The strongest infrared mode of polymorph S7 of TiXeO3, at 497 cm⁻¹ (A). Its kinetic energy and motion: O 87%; stretches Ti–O. The arrows give the atoms' displacements, much enlarged and seen along two edges of the cell. Those under 15% of the largest are left out.

## The spectrum

A line's oscillator tensor is S(αβ) = 4π(e²/4πε₀) p(α) p(β)/V, with e²/4πε₀ = 14.400 eV Å and V = 1364.99 Å³, times 521.47² to put it in cm⁻². With ε∞, from the permittivity's run, in the last row:

| cm⁻¹ | S xx | yy | zz | yz | xz | xy |
| --- | --- | --- | --- | --- | --- | --- |
| 9.8 | 0 | 0 | 0 | 0 | 0 | 0 |
| 13.3 | 0 | 0 | 0 | 0 | 0 | 0 |
| 15.1 | 0 | 0 | 0 | 0 | 0 | 0 |
| 16.3 | 0 | 0 | 0 | 0 | 0 | 0 |
| 17.2 | 0 | 0 | 0 | 0 | 0 | 0 |
| 19.7 | 0 | 0 | 0 | 0 | 0 | 0 |
| 20.2 | 0 | 0 | 0 | 0 | 0 | 0 |
| 21.6 | 0 | 0 | 0 | 0 | 0 | 0 |
| 22.4 | 0 | 0 | 0 | 0 | 0 | 0 |
| 22.7 | 0 | 0 | 0 | 0 | 0 | 0 |
| 23.4 | 0 | 0 | 0 | 0 | 0 | 0 |
| 24.7 | 0 | 0 | 0 | 0 | 0 | 0 |
| 25.4 | 0 | 0 | 0 | 0 | 0 | 0 |
| 25.8 | 0 | 0 | 0 | 0 | 0 | 0 |
| 26.9 | 1 | 0 | 0 | 0 | 0 | 0 |
| 28.3 | 0 | 0 | 0 | 0 | 0 | 0 |
| 28.8 | 0 | 0 | 0 | 0 | 0 | 0 |
| 29.7 | 0 | 0 | 0 | 0 | 0 | 0 |
| 30.3 | 0 | 0 | 0 | 0 | 0 | 0 |
| 31.0 | 0 | 0 | 0 | 0 | 0 | 0 |
| 31.4 | 0 | 0 | 0 | 0 | 0 | 0 |
| 31.5 | 0 | 0 | 0 | 0 | 0 | 0 |
| 32.5 | 0 | 0 | 0 | 0 | 0 | 0 |
| 33.1 | 0 | 0 | 0 | 0 | 0 | 0 |
| 33.9 | 0 | 0 | 0 | 0 | 0 | 0 |
| 34.3 | 0 | 0 | 0 | 0 | 0 | 0 |
| 35.1 | 0 | 0 | 0 | 0 | 0 | 0 |
| 36.1 | 0 | 0 | 0 | 0 | 0 | 0 |
| 36.4 | 0 | 1 | 0 | 0 | 0 | 0 |
| 37.1 | 0 | 0 | 0 | 0 | 0 | 0 |
| 37.2 | 0 | 0 | 0 | 0 | 0 | 0 |
| 38.1 | 0 | 0 | 0 | 0 | 0 | 0 |
| 39.7 | 0 | 0 | 0 | 0 | 0 | 0 |
| 39.9 | 0 | 0 | 0 | 0 | 0 | 0 |
| 41.4 | 0 | 0 | 0 | 0 | 0 | 0 |
| 42.8 | 0 | 0 | 0 | 0 | 0 | 0 |
| 44.0 | 0 | 0 | 0 | 0 | 0 | 0 |
| 45.1 | 0 | 0 | 0 | 0 | 0 | 0 |
| 45.7 | 0 | 0 | 0 | 0 | 0 | 0 |
| 46.1 | 0 | 0 | 0 | 0 | 0 | 0 |
| 46.7 | 0 | 0 | 0 | 0 | 0 | 0 |
| 48.6 | 0 | 1 | 0 | 0 | 0 | 0 |
| 49.4 | 0 | 0 | 0 | 0 | 0 | 0 |
| 52.2 | 0 | 0 | 1 | 0 | 0 | 0 |
| 53.8 | 0 | 0 | 0 | 0 | 0 | 0 |
| 54.9 | 0 | 0 | 0 | 0 | 0 | 0 |
| 56.0 | 0 | 0 | 0 | 0 | 0 | 0 |
| 56.6 | 0 | 1 | 0 | 0 | 0 | 0 |
| 58.9 | 1 | 1 | 0 | 0 | 0 | -1 |
| 62.8 | 0 | 0 | 0 | 0 | 0 | 0 |
| 65.1 | 0 | 0 | 0 | 0 | 0 | 0 |
| 68.4 | 0 | 0 | 1 | 0 | 0 | 0 |
| 70.5 | 0 | 0 | 0 | 0 | 0 | 0 |
| 72.0 | 0 | 0 | 0 | 0 | 0 | 0 |
| 77.1 | 0 | 0 | 0 | 0 | 0 | 0 |
| 78.9 | 0 | 0 | 0 | 0 | 0 | 0 |
| 81.9 | 0 | 0 | 0 | 0 | 0 | 0 |
| 88.8 | 0 | 0 | 0 | 0 | 0 | 0 |
| 90.8 | 0 | 0 | 0 | 0 | 0 | 0 |
| 92.6 | 0 | 0 | 0 | 0 | 0 | 0 |
| 93.8 | 0 | 0 | 0 | 0 | 0 | 0 |
| 94.9 | 0 | 0 | 0 | 0 | 0 | 0 |
| 97.6 | 0 | 0 | 0 | 0 | 0 | 0 |
| 102.6 | 0 | 1 | 0 | 0 | 0 | 0 |
| 110.9 | 0 | 0 | 2 | 0 | 0 | 0 |
| 116.1 | 0 | 0 | 0 | 0 | 0 | 0 |
| 116.1 | 0 | 0 | 0 | 0 | 0 | 0 |
| 127.7 | 0 | 0 | 1 | 0 | 0 | 0 |
| 141.3 | 0 | 0 | 0 | 0 | 0 | 0 |
| 141.3 | 0 | 0 | 0 | 0 | 0 | 0 |
| 144.4 | 0 | 0 | 0 | 0 | 0 | 0 |
| 144.7 | 0 | 0 | 0 | 0 | 0 | 0 |
| 146.1 | 0 | 0 | 0 | 0 | 0 | 0 |
| 146.1 | 0 | 0 | 0 | 0 | 0 | 0 |
| 176.1 | 0 | 0 | 0 | 0 | 0 | 0 |
| 176.2 | 0 | 0 | 0 | 0 | 0 | 0 |
| 179.3 | 0 | 0 | 0 | 0 | 0 | 0 |
| 181.0 | 6 | 13 | 0 | 1 | 1 | 9 |
| 181.2 | 0 | 0 | 1 | 0 | 0 | 0 |
| 181.3 | 0 | 0 | 0 | 0 | 0 | 0 |
| 181.3 | 0 | 0 | 4 | -1 | 0 | 0 |
| 222.1 | 107 | 74005 | 11 | 919 | 35 | 2816 |
| 222.6 | 4 | 2657 | 0 | 30 | 1 | 98 |
| 222.7 | 2 | 3 | 0 | 0 | 0 | -2 |
| 222.9 | 2 | 548 | 1 | 20 | -1 | -29 |
| 224.3 | 17 | 388318 | 65 | 5038 | -33 | -2581 |
| 229.0 | 0 | 51 | 0 | 1 | 0 | 0 |
| 229.1 | 0 | 144 | 0 | 1 | 0 | 4 |
| 234.5 | 2 | 2 | 0 | 0 | 0 | -2 |
| 234.6 | 0 | 1 | 0 | 0 | 0 | 0 |
| 235.5 | 1 | 1 | 0 | 0 | 0 | 1 |
| 235.7 | 4 | 1 | 0 | 0 | 0 | 2 |
| 247.3 | 80982 | 71 | 2 | 11 | -374 | -2392 |
| 248.5 | 31 | 0 | 0 | 0 | 1 | 1 |
| 248.5 | 2 | 0 | 0 | 0 | 0 | 0 |
| 251.7 | 6 | 18 | 1 | 4 | -2 | -10 |
| 251.8 | 4 | 43 | 1 | 7 | -2 | -13 |
| 251.9 | 23 | 7 | 0 | 0 | 0 | -13 |
| 252.2 | 3252 | 1465 | 0 | 2 | 3 | 2183 |
| 256.9 | 0 | 0 | 0 | 0 | 0 | 0 |
| 280.4 | 0 | 0 | 0 | 0 | 0 | 0 |
| 280.6 | 0 | 0 | 0 | 0 | 0 | 0 |
| 280.7 | 0 | 0 | 0 | 0 | 0 | 0 |
| 286.5 | 0 | 3 | 0 | 0 | 0 | 0 |
| 286.6 | 0 | 0 | 0 | 0 | 0 | 0 |
| 314.3 | 0 | 2 | 0 | 0 | 0 | 0 |
| 314.4 | 0 | 0 | 0 | 0 | 0 | 0 |
| 348.7 | 0 | 14 | 0 | 1 | 0 | 2 |
| 348.7 | 0 | 11 | 0 | 1 | 0 | 2 |
| 349.6 | 0 | 4 | 2 | -3 | 0 | 0 |
| 349.6 | 0 | 4 | 3 | -4 | 0 | 0 |
| 350.1 | 0 | 9 | 0 | 1 | 0 | 1 |
| 350.2 | 0 | 65 | 0 | 5 | 0 | 5 |
| 355.5 | 0 | 0 | 0 | 0 | 0 | 0 |
| 355.6 | 0 | 0 | 0 | 0 | 0 | 0 |
| 387.3 | 0 | 0 | 0 | 0 | 0 | 0 |
| 390.5 | 1 | 0 | 0 | 0 | 0 | 0 |
| 390.5 | 3 | 0 | 0 | 0 | 0 | 0 |
| 414.4 | 152 | 36 | 0 | 2 | 4 | 74 |
| 414.5 | 40 | 2 | 1 | 1 | 5 | 9 |
| 414.5 | 7 | 2 | 2 | -2 | -3 | 4 |
| 414.5 | 1 | 1 | 3 | -1 | 2 | -1 |
| 439.3 | 651942 | 0 | 13 | 0 | -2872 | 40 |
| 443.2 | 360 | 72 | 0 | 0 | -1 | -161 |
| 443.3 | 446 | 48 | 0 | 0 | 0 | -146 |
| 443.3 | 58 | 5 | 0 | 0 | 0 | -16 |
| 443.5 | 6 | 3 | 2 | 3 | 3 | 4 |
| 447.2 | 0 | 0 | 0 | 0 | 0 | 0 |
| 460.8 | 1 | 0 | 0 | 0 | 0 | 0 |
| 460.8 | 2 | 0 | 0 | 0 | 1 | 0 |
| 478.3 | 0 | 40 | 0 | 0 | 0 | 0 |
| 478.3 | 0 | 6 | 0 | 1 | 0 | 0 |
| 487.8 | 0 | 3 | 0 | 0 | 0 | 0 |
| 487.8 | 0 | 0 | 0 | 0 | 0 | 0 |
| 497.5 | 0 | 891828 | 149 | 11542 | 4 | 297 |
| 506.4 | 0 | 1 | 0 | 0 | 0 | 0 |
| 506.4 | 0 | 1 | 0 | 0 | 0 | 0 |
| 507.2 | 0 | 1 | 0 | 0 | 0 | 0 |
| 508.2 | 0 | 0 | 0 | 0 | 0 | 0 |
| 508.3 | 2 | 1 | 0 | 0 | 0 | -1 |
| 580.4 | 0 | 1 | 8227 | -82 | 9 | 0 |
| 583.3 | 0 | 0 | 34 | 0 | 0 | 0 |
| 583.4 | 0 | 0 | 64 | 3 | 2 | 0 |
| 583.5 | 2 | 3 | 6 | -4 | -4 | 2 |
| 583.6 | 7 | 3 | 3 | -3 | -4 | 5 |
| 627.7 | 0 | 0 | 0 | 0 | 0 | 0 |
| 627.8 | 0 | 0 | 0 | 0 | 0 | 0 |
| 667.0 | 0 | 1 | 0 | 0 | 0 | 0 |
| 667.1 | 0 | 0 | 0 | 0 | 0 | 0 |
| 667.3 | 0 | 0 | 0 | 0 | 0 | 0 |
| 667.4 | 0 | 0 | 1 | 0 | 0 | 0 |
| 668.4 | 0 | 5 | 0 | 0 | 0 | -1 |
| 668.5 | 0 | 1 | 1 | 1 | 0 | 0 |
| 672.5 | 0 | 2 | 0 | 1 | 0 | 0 |
| 672.7 | 0 | 1 | 0 | 0 | 0 | 0 |
| 674.6 | 0 | 0 | 0 | 0 | 0 | 0 |
| 674.6 | 0 | 0 | 0 | 0 | 0 | 0 |
| 675.7 | 0 | 0 | 0 | 0 | 0 | 0 |
| 712.8 | 0 | 14 | 75979 | -1018 | 92 | -1 |
| 718.0 | 0 | 0 | 0 | 0 | 0 | 0 |
| 736.7 | 0 | 0 | 0 | 0 | 0 | 0 |
| 736.8 | 0 | 1 | 1 | -1 | 0 | 0 |
| 761.2 | 0 | 0 | 0 | 0 | 0 | 0 |
| 761.2 | 0 | 0 | 0 | 0 | 0 | 0 |
| 800.5 | 0 | 0 | 0 | 0 | 0 | 0 |
| 800.5 | 0 | 0 | 0 | 0 | 0 | 0 |
| 800.9 | 1 | 0 | 0 | 0 | 0 | 1 |
| 800.9 | 1 | 1 | 0 | 0 | 0 | 1 |
| 830.6 | 0 | 3 | 0 | -1 | 0 | 0 |
| 830.7 | 0 | 0 | 1 | 0 | 0 | 0 |
| 1604.5 | 0 | 0 | 0 | 0 | 0 | 0 |
| 1605.1 | 0 | 0 | 1 | 0 | 1 | 0 |
| 1605.2 | 0 | 0 | 2 | 0 | 1 | 0 |
| 1605.7 | 1 | 0 | 0 | 0 | 0 | 0 |
| 1606.3 | 0 | 4 | 0 | 1 | 0 | -1 |
| 1608.3 | 0 | 3 | 0 | 1 | 0 | 0 |
| ε∞ | 2.796 | 3.343 | 2.273 | 0.015 | -0.010 | -0.002 |

Each line is a damped oscillator, which adds S/(ω₀² − ω² − iγω) to ε∞. A harmonic calculation gives no γ, so for drawing and tabulating the curves it is set to 3 cm⁻¹ plus 2% of ω₀, which is a setting and not a result. The peaks' heights rest on that, and their areas don't. With the complex index N = √ε, the reflectivity at normal incidence is |(N − 1)/(N + 1)|² and the absorption coefficient is 4πω Im N, with ω in cm⁻¹. Where a line is strong enough for its longitudinal frequency to lie well above it compared with the damping, the real part of the permittivity along its polarisation is negative over much of the range between the two, so light of that polarisation is strongly reflected there (a reststrahlen band), with a peak reflectivity that depends on the assumed damping. The permittivity has off-diagonal entries, which mix the polarisations, so these curves from its diagonal are approximate.

| cm⁻¹ | ε xx (real, imaginary) | ε yy (real, imaginary) | ε zz (real, imaginary) | Reflectivity along x, y, z (%) | Mean absorption (cm⁻¹) |
| --- | --- | --- | --- | --- | --- |
| 20 | 7.58, 0.01 | 16.35, 0.03 | 2.45, 0.00 | 21.8 36.4 4.9 | 0.530 |
| 40 | 7.62, 0.02 | 16.59, 0.07 | 2.45, 0.00 | 21.9 36.7 4.9 | 2.15 |
| 60 | 7.71, 0.03 | 17.03, 0.11 | 2.45, 0.00 | 22.1 37.2 4.9 | 4.91 |
| 80 | 7.84, 0.04 | 17.72, 0.16 | 2.45, 0.00 | 22.4 38.0 4.9 | 8.86 |
| 100 | 8.01, 0.05 | 18.73, 0.24 | 2.45, 0.00 | 22.8 39.0 4.9 | 15.3 |
| 120 | 8.26, 0.07 | 20.23, 0.35 | 2.46, 0.00 | 23.4 40.5 4.9 | 25.7 |
| 140 | 8.59, 0.09 | 22.53, 0.55 | 2.46, 0.00 | 24.1 42.5 4.9 | 43.5 |
| 160 | 9.07, 0.13 | 26.35, 0.96 | 2.46, 0.00 | 25.1 45.4 4.9 | 77.5 |
| 180 | 9.79, 0.20 | 33.66, 2.04 | 2.47, 0.00 | 26.6 49.9 4.9 | 158 |
| 200 | 11.02, 0.36 | 52.72, 6.71 | 2.47, 0.00 | 28.9 57.6 4.9 | 433 |
| 220 | 13.79, 1.02 | 145.16, 136.86 | 2.49, 0.02 | 33.2 76.8 5.0 | 4937 |
| 240 | 25.76, 9.71 | -50.81, 14.44 | 2.46, 0.00 | 46.9 92.8 4.9 | 8183 |
| 260 | -4.07, 4.13 | -18.36, 3.19 | 2.47, 0.00 | 57.0 92.7 5.0 | 7104 |
| 280 | 3.65, 0.79 | -7.88, 1.34 | 2.48, 0.00 | 10.4 89.9 5.0 | 3547 |
| 300 | 6.21, 0.46 | -2.70, 0.80 | 2.49, 0.00 | 18.3 77.6 5.0 | 2204 |
| 320 | 7.95, 0.43 | 0.56, 0.59 | 2.50, 0.00 | 22.7 4.5 5.1 | 578 |
| 340 | 9.67, 0.51 | 2.98, 0.51 | 2.51, 0.00 | 26.4 7.4 5.1 | 329 |
| 360 | 11.83, 0.74 | 5.01, 0.50 | 2.51, 0.00 | 30.2 14.8 5.1 | 334 |
| 380 | 15.12, 1.27 | 7.02, 0.56 | 2.53, 0.01 | 35.0 20.5 5.2 | 431 |
| 400 | 21.37, 2.81 | 9.25, 0.72 | 2.54, 0.01 | 41.8 25.6 5.2 | 709 |
| 420 | 38.24, 10.87 | 12.12, 1.05 | 2.56, 0.01 | 53.1 30.8 5.3 | 1801 |
| 440 | -13.25, 123.94 | 16.47, 1.83 | 2.57, 0.01 | 78.8 36.7 5.4 | 15725 |
| 460 | -30.06, 9.40 | 24.64, 4.08 | 2.60, 0.01 | 90.1 44.6 5.5 | 11486 |
| 480 | -14.75, 2.59 | 46.87, 16.85 | 2.63, 0.02 | 91.9 57.0 5.6 | 10199 |
| 500 | -8.98, 1.18 | -45.66, 119.57 | 2.65, 0.04 | 92.5 81.9 5.7 | 25829 |
| 520 | -5.99, 0.67 | -34.59, 10.55 | 2.71, 0.03 | 92.5 90.9 6.0 | 18312 |
| 540 | -4.16, 0.43 | -18.31, 3.16 | 2.80, 0.05 | 92.2 92.8 6.3 | 14368 |
| 560 | -2.93, 0.30 | -11.76, 1.49 | 2.98, 0.13 | 91.5 93.5 7.1 | 12173 |
| 580 | -2.05, 0.22 | -8.25, 0.87 | 2.76, 1.01 | 90.4 93.7 7.7 | 11196 |
| 600 | -1.39, 0.17 | -6.06, 0.57 | 2.47, 0.16 | 88.7 93.7 5.0 | 9283 |
| 620 | -0.87, 0.13 | -4.55, 0.40 | 2.71, 0.09 | 85.9 93.5 6.0 | 8042 |
| 640 | -0.46, 0.11 | -3.45, 0.30 | 2.92, 0.10 | 80.5 93.1 6.9 | 6884 |
| 660 | -0.12, 0.09 | -2.60, 0.23 | 3.21, 0.17 | 64.8 92.4 8.1 | 5602 |
| 680 | 0.16, 0.07 | -1.93, 0.18 | 3.77, 0.41 | 17.4 91.4 10.4 | 4521 |
| 700 | 0.40, 0.06 | -1.39, 0.15 | 5.13, 1.95 | 5.0 89.9 16.9 | 4853 |
| 720 | 0.61, 0.05 | -0.94, 0.13 | -0.78, 3.61 | 1.6 87.6 32.1 | 7556 |
| 740 | 0.78, 0.05 | -0.57, 0.11 | 0.49, 0.56 | 0.4 83.7 5.2 | 3535 |
| 760 | 0.94, 0.04 | -0.24, 0.09 | 1.18, 0.20 | 0.0 75.0 0.4 | 1958 |
| 780 | 1.07, 0.04 | 0.04, 0.08 | 1.50, 0.10 | 0.0 37.6 1.1 | 710 |
| 800 | 1.19, 0.03 | 0.28, 0.07 | 1.68, 0.06 | 0.2 9.5 1.7 | 343 |
| 820 | 1.30, 0.03 | 0.49, 0.06 | 1.79, 0.04 | 0.4 3.1 2.1 | 242 |
| 840 | 1.39, 0.03 | 0.68, 0.05 | 1.87, 0.03 | 0.7 0.9 2.4 | 189 |
| 860 | 1.48, 0.02 | 0.85, 0.05 | 1.93, 0.02 | 0.9 0.2 2.6 | 155 |
| 880 | 1.55, 0.02 | 1.00, 0.04 | 1.97, 0.02 | 1.2 0.0 2.8 | 131 |
| 900 | 1.63, 0.02 | 1.14, 0.04 | 2.00, 0.01 | 1.5 0.1 3.0 | 114 |
| 920 | 1.69, 0.02 | 1.27, 0.03 | 2.03, 0.01 | 1.7 0.4 3.1 | 100 |
| 940 | 1.75, 0.02 | 1.38, 0.03 | 2.06, 0.01 | 1.9 0.6 3.2 | 89.4 |
| 960 | 1.80, 0.01 | 1.48, 0.03 | 2.08, 0.01 | 2.1 1.0 3.3 | 80.5 |
| 980 | 1.85, 0.01 | 1.58, 0.03 | 2.09, 0.01 | 2.3 1.3 3.3 | 73.0 |
| 1000 | 1.90, 0.01 | 1.67, 0.02 | 2.11, 0.01 | 2.5 1.6 3.4 | 66.7 |
| 1020 | 1.94, 0.01 | 1.75, 0.02 | 2.12, 0.00 | 2.7 1.9 3.4 | 61.3 |
| 1040 | 1.98, 0.01 | 1.82, 0.02 | 2.13, 0.00 | 2.9 2.2 3.5 | 56.6 |
| 1060 | 2.01, 0.01 | 1.89, 0.02 | 2.14, 0.00 | 3.0 2.5 3.5 | 52.6 |
| 1080 | 2.05, 0.01 | 1.95, 0.02 | 2.15, 0.00 | 3.1 2.8 3.6 | 48.9 |
| 1100 | 2.08, 0.01 | 2.01, 0.02 | 2.16, 0.00 | 3.3 3.0 3.6 | 45.7 |
| 1120 | 2.11, 0.01 | 2.07, 0.02 | 2.16, 0.00 | 3.4 3.2 3.6 | 42.9 |
| 1140 | 2.14, 0.01 | 2.12, 0.01 | 2.17, 0.00 | 3.5 3.5 3.7 | 40.3 |
| 1160 | 2.16, 0.01 | 2.17, 0.01 | 2.17, 0.00 | 3.6 3.7 3.7 | 38.0 |
| 1180 | 2.19, 0.01 | 2.22, 0.01 | 2.18, 0.00 | 3.7 3.9 3.7 | 35.9 |
| 1200 | 2.21, 0.01 | 2.26, 0.01 | 2.18, 0.00 | 3.8 4.0 3.7 | 34.0 |
| 1220 | 2.23, 0.01 | 2.30, 0.01 | 2.19, 0.00 | 3.9 4.2 3.7 | 32.2 |
| 1240 | 2.25, 0.01 | 2.34, 0.01 | 2.19, 0.00 | 4.0 4.4 3.8 | 30.6 |
| 1260 | 2.27, 0.01 | 2.37, 0.01 | 2.20, 0.00 | 4.1 4.5 3.8 | 29.1 |
| 1280 | 2.29, 0.01 | 2.41, 0.01 | 2.20, 0.00 | 4.2 4.7 3.8 | 27.8 |
| 1300 | 2.31, 0.00 | 2.44, 0.01 | 2.20, 0.00 | 4.2 4.8 3.8 | 26.5 |
| 1320 | 2.32, 0.00 | 2.47, 0.01 | 2.21, 0.00 | 4.3 4.9 3.8 | 25.3 |
| 1340 | 2.34, 0.00 | 2.50, 0.01 | 2.21, 0.00 | 4.4 5.1 3.8 | 24.3 |
| 1360 | 2.35, 0.00 | 2.53, 0.01 | 2.21, 0.00 | 4.4 5.2 3.8 | 23.2 |
| 1380 | 2.37, 0.00 | 2.55, 0.01 | 2.21, 0.00 | 4.5 5.3 3.8 | 22.3 |
| 1400 | 2.38, 0.00 | 2.58, 0.01 | 2.22, 0.00 | 4.6 5.4 3.9 | 21.4 |
| 1420 | 2.39, 0.00 | 2.60, 0.01 | 2.22, 0.00 | 4.6 5.5 3.9 | 20.6 |
| 1440 | 2.41, 0.00 | 2.62, 0.01 | 2.22, 0.00 | 4.7 5.6 3.9 | 19.8 |
| 1460 | 2.42, 0.00 | 2.64, 0.01 | 2.22, 0.00 | 4.7 5.7 3.9 | 19.1 |
| 1480 | 2.43, 0.00 | 2.67, 0.01 | 2.22, 0.00 | 4.8 5.8 3.9 | 18.4 |
| 1500 | 2.44, 0.00 | 2.68, 0.01 | 2.23, 0.00 | 4.8 5.9 3.9 | 17.8 |
| 1520 | 2.45, 0.00 | 2.70, 0.01 | 2.23, 0.00 | 4.9 5.9 3.9 | 17.2 |
| 1540 | 2.46, 0.00 | 2.72, 0.00 | 2.23, 0.00 | 4.9 6.0 3.9 | 16.6 |
| 1560 | 2.47, 0.00 | 2.74, 0.00 | 2.23, 0.00 | 4.9 6.1 3.9 | 16.1 |
| 1580 | 2.48, 0.00 | 2.75, 0.00 | 2.23, 0.00 | 5.0 6.2 3.9 | 15.6 |
| 1600 | 2.49, 0.00 | 2.77, 0.00 | 2.23, 0.00 | 5.0 6.2 3.9 | 15.5 |
| 1620 | 2.49, 0.00 | 2.79, 0.00 | 2.23, 0.00 | 5.0 6.3 3.9 | 14.8 |
| 1640 | 2.50, 0.00 | 2.80, 0.00 | 2.23, 0.00 | 5.1 6.3 3.9 | 14.2 |
| 1660 | 2.51, 0.00 | 2.81, 0.00 | 2.24, 0.00 | 5.1 6.4 3.9 | 13.7 |
| 1680 | 2.52, 0.00 | 2.83, 0.00 | 2.24, 0.00 | 5.1 6.5 3.9 | 13.3 |
| 1700 | 2.52, 0.00 | 2.84, 0.00 | 2.24, 0.00 | 5.2 6.5 3.9 | 12.9 |
| 1720 | 2.53, 0.00 | 2.85, 0.00 | 2.24, 0.00 | 5.2 6.6 4.0 | 12.5 |
| 1740 | 2.54, 0.00 | 2.86, 0.00 | 2.24, 0.00 | 5.2 6.6 4.0 | 12.2 |
| 1760 | 2.54, 0.00 | 2.88, 0.00 | 2.24, 0.00 | 5.3 6.7 4.0 | 11.8 |
| 1780 | 2.55, 0.00 | 2.89, 0.00 | 2.24, 0.00 | 5.3 6.7 4.0 | 11.5 |
| 1800 | 2.56, 0.00 | 2.90, 0.00 | 2.24, 0.00 | 5.3 6.8 4.0 | 11.2 |
| 1820 | 2.56, 0.00 | 2.91, 0.00 | 2.24, 0.00 | 5.3 6.8 4.0 | 10.9 |
| 1840 | 2.57, 0.00 | 2.92, 0.00 | 2.24, 0.00 | 5.4 6.8 4.0 | 10.6 |
| 1860 | 2.57, 0.00 | 2.93, 0.00 | 2.24, 0.00 | 5.4 6.9 4.0 | 10.3 |

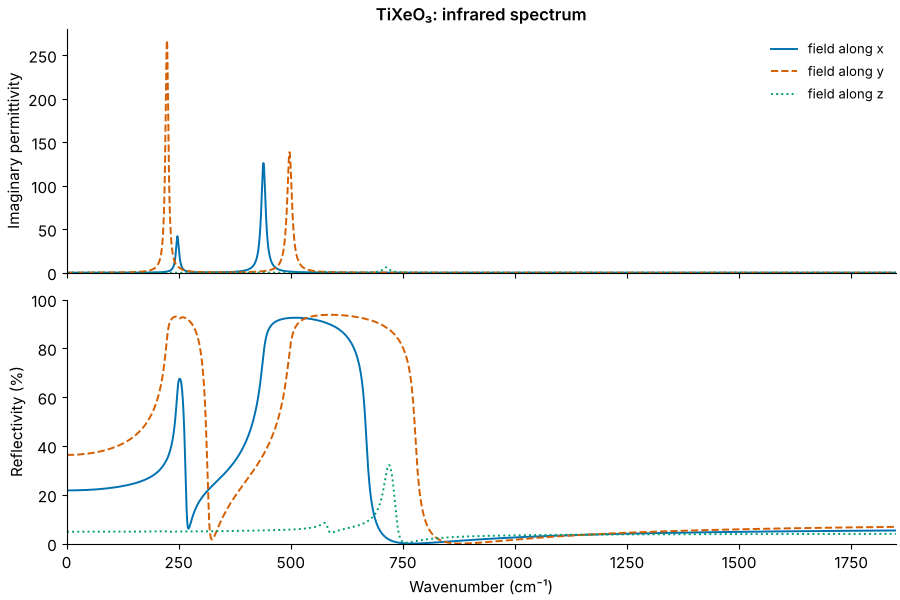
The imaginary permittivity (top) and the reflectivity at normal incidence (bottom) of polymorph S7 of TiXeO3, for light polarised along each Cartesian axis. Each line has an assumed width of 3 cm⁻¹ plus 2% of its frequency.

Without damping, the widest bands of negative permittivity are 440–668 cm⁻¹ along x; 498–777 cm⁻¹ along y; 713–736 cm⁻¹ along z.

## Error bars

The whole strength is 4917 ± 1 km/mol per formula unit. Worked out again, it changes by 0.5 with the field's response from the other k-mesh.

The error bars are numerical, and rounded up. They leave out the functional's own error, which is usually the larger, and all effects of temperature.

## Limits

Widths are assumed. Overtones, combinations, free carriers and the shifts that a powder's grains cause are left out.
